# Inelastic neutron scattering: Be2VBr8, polymorph S63

The nominal charges in Be2VBr8 are Be +2, V +4 and Br -1.

The phonons here are calculated in the learned interatomic potential that was used for the structure search.

A neutron that creates a phonon loses that phonon's energy, so the scattering at each momentum transfer Q maps the spectrum. For one mode of angular frequency ω and eigenvector e, the strength is |Σ b·exp(−Q·U·Q/2)·(Q·e)/√m|²·(n + 1)·ħ/(2ω). Σ runs over the primitive cell's N atoms, b is the natural element's coherent scattering length in pymatgen's table, U the atom's mean square displacement, m its mass and n the mode's occupation. The dynamical matrix is taken at Q with the atoms' positions in its phases, so e already holds the phase factor through which the atoms interfere. S(Q, E) is the sum of the strengths in an energy bin, averaged over the directions of Q, and divided by N and by the bin's width. Modes under 0.1 THz are left out.

## Polymorph S63

The phonons are the learned potential's, from a supercell of 1452 atoms. In each of 40 shells of Q, 0.25 1/Å thick, 100 vectors were drawn at random. The table gives S(Q, E) in thousandths of fm² per meV and atom, averaged over ranges of Q in 1/Å. Empty rows are skipped. Below the optical modes the scattering comes from few of the vectors, and is the least sure. Warming fills the low modes, but its thermal factor also weakens every one-phonon line, so the warm spectrum can lie under the cold one at high energies.

| Energy (meV) | 20 K, Q 0 to 2 | 20 K, Q 2 to 4 | 20 K, Q 4 to 6 | 20 K, Q 6 to 8 | 20 K, Q 8 to 10 | 300 K, Q 2 to 10 |
| --- | --- | --- | --- | --- | --- | --- |
| 0.0 to 2.0 | 6.1 | 31.9 | 89.7 | 150.8 | 263.4 | 328.8 |
| 2.0 to 4.1 | 20.3 | 176.7 | 382.1 | 670.3 | 1178.2 | 1005.0 |
| 4.1 to 6.1 | 24.7 | 179.0 | 447.9 | 821.6 | 1140.2 | 759.0 |
| 6.1 to 8.1 | 9.7 | 64.9 | 160.7 | 289.6 | 412.9 | 201.0 |
| 8.1 to 10.1 | 7.3 | 71.1 | 144.4 | 289.8 | 389.1 | 185.2 |
| 10.1 to 12.2 | 8.3 | 64.4 | 156.5 | 281.0 | 401.3 | 154.0 |
| 12.2 to 14.2 | 0.9 | 16.1 | 35.1 | 65.5 | 104.7 | 40.6 |
| 14.2 to 16.2 | 1.0 | 23.8 | 43.8 | 85.7 | 127.5 | 46.4 |
| 16.2 to 18.3 | 0.6 | 10.8 | 22.7 | 39.3 | 52.9 | 20.8 |
| 18.3 to 20.3 | 0.2 | 3.4 | 7.1 | 12.9 | 21.6 | 6.8 |
| 20.3 to 22.3 | 0.4 | 2.9 | 6.9 | 13.9 | 22.9 | 6.1 |
| 22.3 to 24.4 | 0.5 | 5.2 | 12.5 | 22.2 | 31.9 | 9.1 |
| 24.4 to 26.4 | 1.3 | 7.7 | 17.4 | 33.3 | 53.0 | 12.9 |
| 26.4 to 28.4 | 0.9 | 5.2 | 13.8 | 24.6 | 36.4 | 6.7 |
| 28.4 to 30.4 | 0.1 | 0.2 | 0.5 | 1.4 | 1.7 | 0.3 |
| 42.6 to 44.7 | 0.0 | 0.1 | 0.4 | 0.6 | 1.0 | 0.1 |
| 44.7 to 46.7 | 0.2 | 1.9 | 4.4 | 7.8 | 11.5 | 1.8 |
| 46.7 to 48.7 | 0.1 | 0.6 | 1.4 | 2.5 | 3.5 | 0.6 |
| 48.7 to 50.7 | 9.0 | 61.4 | 164.9 | 276.1 | 335.4 | 82.0 |
| 50.7 to 52.8 | 1.1 | 8.0 | 14.9 | 25.3 | 43.4 | 8.7 |
| 54.8 to 56.8 | 0.0 | 5.2 | 14.6 | 26.0 | 41.8 | 9.4 |
| 56.8 to 58.9 | 0.1 | 5.1 | 12.0 | 11.8 | 26.7 | 6.5 |
| 58.9 to 60.9 | 0.1 | 4.1 | 7.9 | 12.8 | 13.1 | 4.7 |
| 60.9 to 62.9 | 0.1 | 2.3 | 8.6 | 15.4 | 22.6 | 5.2 |
| 62.9 to 65.0 | 0.9 | 8.0 | 19.2 | 39.6 | 51.7 | 11.1 |
| 65.0 to 67.0 | 4.8 | 27.4 | 75.3 | 112.2 | 167.8 | 34.9 |
| 67.0 to 69.0 | 2.7 | 14.5 | 35.7 | 62.5 | 84.2 | 18.3 |
| 69.0 to 71.0 | 1.8 | 11.4 | 25.1 | 52.5 | 72.0 | 15.4 |
| 71.0 to 73.1 | 1.2 | 5.3 | 10.5 | 18.6 | 21.5 | 6.3 |
| 73.1 to 75.1 | 1.5 | 4.7 | 15.9 | 19.8 | 17.4 | 6.7 |
| 75.1 to 77.1 | 2.2 | 9.4 | 22.1 | 33.8 | 50.2 | 12.6 |
| 77.1 to 79.2 | 1.4 | 3.9 | 12.3 | 19.0 | 25.7 | 6.7 |

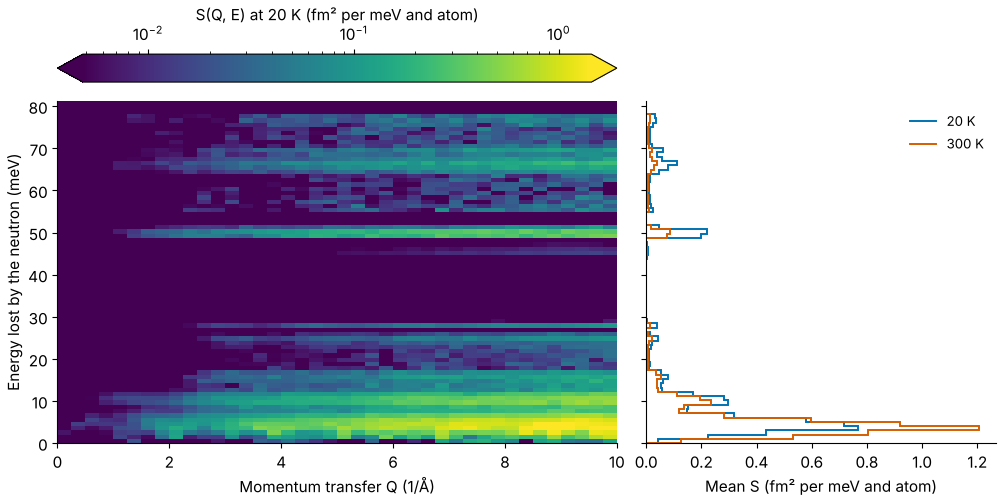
The coherent one-phonon scattering by a powder of S63 at 20 K (left, on a logarithmic scale), and its mean over Q from 2 to 10 1/Å at two temperatures (right). The speckle comes from sampling 100 vectors in each shell of Q.

These are the peaks of the mean spectrum at 20 K. A peak is a bin, 1.01 meV wide, that stands over three combined standard errors above the dip between it and any higher one. The search starts after the first bin that lies wholly above 0.1 THz, and at most the ten highest are listed.

| Energy (meV) | THz | S (fm² per meV and atom) | Standard error of S over ten batches of directions |
| --- | --- | --- | --- |
| 3.6 | 0.86 | 0.7686 | ±0.0218 |
| 9.6 | 2.33 | 0.2974 | ±0.0065 |
| 15.7 | 3.80 | 0.0802 | ±0.0033 |
| 24.9 | 6.01 | 0.0415 | ±0.0010 |
| 27.9 | 6.75 | 0.0400 | ±0.0007 |
| 50.2 | 12.15 | 0.2200 | ±0.0061 |
| 55.3 | 13.38 | 0.0250 | ±0.0025 |
| 66.5 | 16.07 | 0.1112 | ±0.0036 |
| 69.5 | 16.81 | 0.0598 | ±0.0032 |
| 76.6 | 18.53 | 0.0338 | ±0.0016 |

## Limits

As a test, six supercells were drawn from the harmonic phonons' own distribution of displacements, with zero-point motion. This is the rms force that the harmonic constants miss in them, as a share of the whole, at the first of 100, 300 and 600 K where it passes 40%. The test's supercell is smaller than the phonons', and has harmonic constants of its own. A large share need not shift an element's mean frequency much.

| T (K) | All atoms of S63 | Be | V | Br |
| --- | --- | --- | --- | --- |
| 600 | 46% | 36% | 47% | 50% |

The bars cover the sampling alone. Incoherent scattering, absorption, scattering by several phonons and the modes' widths are left out, as is which Q and E an instrument can reach. In S63 46% of the rms force at 600 K isn't harmonic, so its values at that temperature and above are rough. No separate long-range electric term is added to the phonons, so the splitting of longitudinal from transverse optical modes is missing at Γ and rough near it. The potential has no spins, and magnetic scattering is left out.
